# Absorption with the atoms in motion: KGdAl8O14, polymorph F1

The nominal charges in KGdAl8O14 are K +1, Gd +3, Al +3 and O -2.

## Absorption with the atoms in motion, of KGdAl8O14 in polymorph F1

Structure: F1-1 (P21/m), 48 atoms; these results are for that ordering alone
Spins: parallel (Gd↑, Gd↑), held fully ordered at every temperature; U − J: Gd 4.4 eV, from the calculation of the Hubbard U

Displacing a supercell's atoms lets light drive transitions that the static crystal forbids, by momentum or by symmetry, and it shifts and smears the allowed ones. So the independent-particle spectrum of the main supercell of 96 atoms, from the calculation of the gap against temperature, is compared at rest and as displaced for 300 K. Each is VASP's, in r²SCAN+rVV10+U at the held density, on a 3×3×2 mesh of 9 distinct wave vectors, with Gaussians of 0.1 eV. It is used up to 8.86 eV, within which the empty bands cover every transition. The density comes from one wave vector and the mesh need not have the crystal's symmetry, so directions that should be alike can differ a little.

### At rest

The least gap on the mesh is 4.8641 eV. VASP printed these diagonal components:

```
  frequency dependent IMAGINARY DIELECTRIC FUNCTION (independent particle, no local field effects) density-density
     E(ev)      X         Y         Z
    3.500000    0.000000    0.000000    0.000000
    3.600000    0.000000    0.000000    0.000000
    3.700000    0.000000    0.000000    0.000000
    3.800000    0.000000    0.000000    0.000000
    3.900000    0.000000    0.000000    0.000000
    4.000000    0.000000    0.000000    0.000000
    4.100000    0.000000    0.000000    0.000000
    4.200000    0.000000    0.000000    0.000000
    4.300000    0.000000    0.000000    0.000000
    4.400000    0.000000    0.000000    0.000000
    4.500000    0.000000    0.000000    0.000000
    4.600000    0.000000    0.000000    0.000000
    4.700000    0.000002    0.000000    0.000000
    4.800000    0.000375    0.000007    0.000026
    4.900000    0.008971    0.000459    0.002148
    5.000000    0.037544    0.006129    0.027112
    5.100000    0.046858    0.020169    0.069449
    5.200000    0.039554    0.041732    0.069427
    5.300000    0.045815    0.127439    0.069731
    5.400000    0.065371    0.239937    0.101438
    5.500000    0.100167    0.344154    0.127574
    5.600000    0.120496    0.375028    0.124719
    5.700000    0.142529    0.542568    0.138151
    5.800000    0.207255    0.791751    0.174104
    5.900000    0.282550    0.677049    0.251986
    6.000000    0.349932    0.753597    0.349230
    6.100000    0.446166    0.778039    0.478244
    6.200000    0.484289    0.723231    0.542729
    6.300000    0.531375    0.905655    0.536456
    6.400000    0.655076    1.382456    0.564362
    6.500000    0.820034    1.800507    0.616094
    6.600000    0.935969    1.738594    0.656528
    6.700000    1.082514    1.743211    0.832235
    6.800000    1.320030    2.256350    1.052680
    6.900000    1.385430    2.553274    1.139659
    7.000000    1.348102    2.490140    1.265414
    7.100000    1.410397    2.545925    1.385003
    7.200000    1.480761    2.397138    1.561013
    7.300000    1.495444    2.165752    1.539334
    7.400000    1.753357    2.272653    1.545965
    7.500000    1.813166    2.694455    1.692603
    7.600000    1.792341    2.702612    1.767557
    7.700000    1.861957    2.691609    1.896643
    7.800000    2.048835    3.018836    2.002186
    7.900000    2.345293    2.874291    2.369342
    8.000000    2.207252    2.751644    2.302921
    8.100000    2.054994    2.810670    2.240614
    8.200000    2.168589    2.636474    2.345460
    8.300000    2.256435    2.488086    2.286231
    8.400000    2.323586    2.333794    2.329253
    8.500000    2.316152    2.233140    2.328702
    8.600000    2.279722    2.301773    2.353810
    8.700000    2.124036    2.283472    2.502601
    8.800000    1.987708    2.294778    2.605968
```

### At 300 K, pattern 1, forward

The least gap on the mesh is 4.1662 eV. VASP printed these diagonal components:

```
  frequency dependent IMAGINARY DIELECTRIC FUNCTION (independent particle, no local field effects) density-density
     E(ev)      X         Y         Z
    3.500000    0.000000    0.000000    0.000000
    3.600000    0.000000    0.000000    0.000000
    3.700000    0.000000    0.000000    0.000000
    3.800000    0.000000    0.000000    0.000000
    3.900000    0.000000    0.000000    0.000000
    4.000000    0.000003    0.000035    0.000002
    4.100000    0.000039    0.000402    0.000035
    4.200000    0.000348    0.001631    0.000401
    4.300000    0.002957    0.006793    0.002300
    4.400000    0.007621    0.013230    0.004975
    4.500000    0.008711    0.016788    0.009557
    4.600000    0.011249    0.025569    0.019521
    4.700000    0.015564    0.032930    0.025951
    4.800000    0.021104    0.054685    0.035700
    4.900000    0.030206    0.075586    0.054376
    5.000000    0.047895    0.083068    0.074581
    5.100000    0.066970    0.112341    0.095969
    5.200000    0.078732    0.177346    0.114842
    5.300000    0.102831    0.273913    0.130473
    5.400000    0.143607    0.376833    0.146205
    5.500000    0.179464    0.487005    0.166543
    5.600000    0.212041    0.600175    0.206528
    5.700000    0.256106    0.688910    0.236569
    5.800000    0.314463    0.763794    0.275041
    5.900000    0.388468    0.834366    0.335626
    6.000000    0.453029    0.878442    0.407839
    6.100000    0.514978    0.989695    0.463045
    6.200000    0.583219    1.167720    0.522893
    6.300000    0.669535    1.399564    0.589417
    6.400000    0.751253    1.581298    0.622747
    6.500000    0.862203    1.660501    0.698297
    6.600000    1.001680    1.721623    0.840956
    6.700000    1.122142    1.868290    0.963890
    6.800000    1.218087    1.980217    1.042061
    6.900000    1.291058    2.081185    1.105354
    7.000000    1.386295    2.133549    1.225497
    7.100000    1.459096    2.107996    1.380259
    7.200000    1.534120    2.176063    1.524030
    7.300000    1.606943    2.325083    1.609558
    7.400000    1.698744    2.412232    1.621675
    7.500000    1.798778    2.398969    1.699574
    7.600000    1.885058    2.462185    1.837084
    7.700000    1.958597    2.487420    1.930128
    7.800000    2.038009    2.507026    2.019118
    7.900000    2.079121    2.495484    2.057769
    8.000000    2.110451    2.504678    2.109860
    8.100000    2.152221    2.553801    2.207684
    8.200000    2.140208    2.594698    2.268396
    8.300000    2.125842    2.584479    2.281170
    8.400000    2.132157    2.580190    2.317542
    8.500000    2.142666    2.547842    2.420911
    8.600000    2.177747    2.565076    2.477650
    8.700000    2.209326    2.503642    2.457507
    8.800000    2.222390    2.482649    2.470997
```

### At 300 K, pattern 1, reversed

The least gap on the mesh is 4.4533 eV. VASP printed these diagonal components:

```
  frequency dependent IMAGINARY DIELECTRIC FUNCTION (independent particle, no local field effects) density-density
     E(ev)      X         Y         Z
    3.500000    0.000000    0.000000    0.000000
    3.600000    0.000000    0.000000    0.000000
    3.700000    0.000000    0.000000    0.000000
    3.800000    0.000000    0.000000    0.000000
    3.900000    0.000000    0.000000    0.000000
    4.000000    0.000000    0.000000    0.000000
    4.100000    0.000000    0.000000    0.000000
    4.200000    0.000004    0.000007    0.000000
    4.300000    0.000214    0.000395    0.000026
    4.400000    0.001946    0.003384    0.000477
    4.500000    0.005577    0.006827    0.003162
    4.600000    0.012001    0.013930    0.009086
    4.700000    0.020938    0.035630    0.024588
    4.800000    0.029658    0.055012    0.037115
    4.900000    0.043412    0.072124    0.047647
    5.000000    0.054666    0.104489    0.056164
    5.100000    0.078364    0.158417    0.070279
    5.200000    0.094410    0.230727    0.100533
    5.300000    0.120272    0.314114    0.143781
    5.400000    0.155042    0.419434    0.172749
    5.500000    0.190174    0.532047    0.193113
    5.600000    0.229180    0.591506    0.232483
    5.700000    0.280189    0.626431    0.288181
    5.800000    0.336420    0.702385    0.336129
    5.900000    0.395701    0.871756    0.366854
    6.000000    0.473983    0.994153    0.406540
    6.100000    0.548022    1.056380    0.473873
    6.200000    0.647402    1.170477    0.529938
    6.300000    0.760959    1.325275    0.570501
    6.400000    0.825024    1.365424    0.648292
    6.500000    0.849191    1.402517    0.746085
    6.600000    0.910433    1.503869    0.827302
    6.700000    1.051155    1.606852    0.913976
    6.800000    1.166929    1.769224    1.010297
    6.900000    1.238615    1.975960    1.153221
    7.000000    1.353910    2.105656    1.305530
    7.100000    1.501555    2.226804    1.404203
    7.200000    1.555727    2.211795    1.498840
    7.300000    1.548186    2.239802    1.604043
    7.400000    1.642977    2.176021    1.708722
    7.500000    1.767155    2.227526    1.835460
    7.600000    1.788329    2.411840    1.921975
    7.700000    1.800118    2.567592    1.972597
    7.800000    1.878753    2.626748    2.048412
    7.900000    1.987522    2.666567    2.087386
    8.000000    2.065220    2.646124    2.100846
    8.100000    2.062608    2.627755    2.126304
    8.200000    2.053216    2.594690    2.213287
    8.300000    2.109203    2.479049    2.326083
    8.400000    2.099883    2.401927    2.435723
    8.500000    2.080061    2.423337    2.489399
    8.600000    2.092969    2.448977    2.453228
    8.700000    2.094852    2.506203    2.377924
    8.800000    2.095712    2.531348    2.286404
```

### At 300 K, pattern 2, forward

The least gap on the mesh is 4.5396 eV. VASP printed these diagonal components:

```
  frequency dependent IMAGINARY DIELECTRIC FUNCTION (independent particle, no local field effects) density-density
     E(ev)      X         Y         Z
    3.500000    0.000000    0.000000    0.000000
    3.600000    0.000000    0.000000    0.000000
    3.700000    0.000000    0.000000    0.000000
    3.800000    0.000000    0.000000    0.000000
    3.900000    0.000000    0.000000    0.000000
    4.000000    0.000000    0.000000    0.000000
    4.100000    0.000000    0.000000    0.000000
    4.200000    0.000000    0.000000    0.000000
    4.300000    0.000013    0.000002    0.000006
    4.400000    0.000586    0.000114    0.000265
    4.500000    0.004538    0.001317    0.002415
    4.600000    0.011750    0.007080    0.007138
    4.700000    0.022607    0.025289    0.014990
    4.800000    0.034059    0.062134    0.040235
    4.900000    0.047903    0.101905    0.064006
    5.000000    0.065613    0.131952    0.077909
    5.100000    0.078814    0.165115    0.091686
    5.200000    0.098622    0.227559    0.111700
    5.300000    0.123012    0.332624    0.127126
    5.400000    0.163684    0.469237    0.150683
    5.500000    0.215984    0.566872    0.184445
    5.600000    0.267200    0.649375    0.221087
    5.700000    0.351653    0.744998    0.277783
    5.800000    0.427445    0.793852    0.320708
    5.900000    0.492409    0.839197    0.368184
    6.000000    0.554116    0.967173    0.458258
    6.100000    0.642749    1.146827    0.525123
    6.200000    0.726362    1.345288    0.610238
    6.300000    0.802011    1.482423    0.670511
    6.400000    0.899694    1.605292    0.720229
    6.500000    1.008139    1.655656    0.788937
    6.600000    1.077438    1.717657    0.886096
    6.700000    1.198381    1.955633    0.977239
    6.800000    1.329524    2.129044    1.122571
    6.900000    1.369668    2.171569    1.203630
    7.000000    1.380380    2.252910    1.205261
    7.100000    1.487061    2.372089    1.303450
    7.200000    1.572393    2.485356    1.492631
    7.300000    1.671711    2.571574    1.628264
    7.400000    1.784002    2.606823    1.688122
    7.500000    1.848792    2.564924    1.772005
    7.600000    1.909991    2.508912    1.856970
    7.700000    1.980100    2.548611    1.962933
    7.800000    2.012936    2.600286    2.030859
    7.900000    2.034249    2.623699    2.039821
    8.000000    2.094461    2.558978    2.134587
    8.100000    2.123651    2.531945    2.209444
    8.200000    2.132779    2.485005    2.235170
    8.300000    2.105059    2.443780    2.248160
    8.400000    2.056154    2.471954    2.262252
    8.500000    2.021268    2.369282    2.310329
    8.600000    1.991313    2.315207    2.319187
    8.700000    1.962369    2.323812    2.294720
    8.800000    1.982684    2.324634    2.304682
```

### At 300 K, pattern 2, reversed

The least gap on the mesh is 4.0329 eV. VASP printed these diagonal components:

```
  frequency dependent IMAGINARY DIELECTRIC FUNCTION (independent particle, no local field effects) density-density
     E(ev)      X         Y         Z
    3.500000    0.000000    0.000000    0.000000
    3.600000    0.000000    0.000000    0.000000
    3.700000    0.000000    0.000000    0.000000
    3.800000    0.000004    0.000014    0.000001
    3.900000    0.000159    0.000546    0.000039
    4.000000    0.000963    0.003307    0.000361
    4.100000    0.001604    0.006141    0.001986
    4.200000    0.001832    0.010579    0.005037
    4.300000    0.002217    0.015557    0.005764
    4.400000    0.002129    0.017417    0.005584
    4.500000    0.004647    0.022543    0.011216
    4.600000    0.012704    0.024520    0.021010
    4.700000    0.021897    0.028554    0.026655
    4.800000    0.029996    0.043369    0.041537
    4.900000    0.041909    0.059490    0.060709
    5.000000    0.052809    0.080801    0.076947
    5.100000    0.066369    0.111352    0.088484
    5.200000    0.085602    0.166596    0.120480
    5.300000    0.113509    0.243150    0.152932
    5.400000    0.139185    0.344947    0.158320
    5.500000    0.162751    0.437533    0.188202
    5.600000    0.217204    0.536817    0.228882
    5.700000    0.256357    0.606743    0.273573
    5.800000    0.297595    0.616523    0.317338
    5.900000    0.347862    0.717516    0.353693
    6.000000    0.404456    0.878690    0.425245
    6.100000    0.470503    1.014282    0.525417
    6.200000    0.567535    1.134971    0.600602
    6.300000    0.676228    1.194932    0.660214
    6.400000    0.764153    1.251794    0.746046
    6.500000    0.820694    1.359282    0.829373
    6.600000    0.866104    1.489275    0.913254
    6.700000    0.937653    1.616090    0.962099
    6.800000    1.047592    1.814290    1.048429
    6.900000    1.235906    1.997122    1.183439
    7.000000    1.415629    2.024048    1.304750
    7.100000    1.517281    1.974695    1.386851
    7.200000    1.657934    2.078025    1.476449
    7.300000    1.772533    2.238722    1.587651
    7.400000    1.750738    2.285414    1.652251
    7.500000    1.701934    2.403048    1.686371
    7.600000    1.756162    2.538934    1.822510
    7.700000    1.836211    2.575947    1.985383
    7.800000    1.922306    2.634244    2.071454
    7.900000    2.047529    2.706759    2.129626
    8.000000    2.152122    2.695074    2.174042
    8.100000    2.187503    2.626679    2.217761
    8.200000    2.197465    2.565418    2.228755
    8.300000    2.152091    2.565434    2.255016
    8.400000    2.132204    2.548049    2.277699
    8.500000    2.209266    2.548978    2.347172
    8.600000    2.269608    2.583468    2.429727
    8.700000    2.294483    2.633703    2.478220
    8.800000    2.252392    2.613249    2.522261
```

### The onset and the weight

VASP's data file has the same curves more finely. Averaged over the three directions, over steps of 0.02 eV, and over each pair of arrangements, they are:

```
E (eV), at rest, pattern 1, pattern 2
3.88 0.0000 0.0000 0.0001
3.90 0.0000 0.0000 0.0001
3.92 0.0000 0.0000 0.0002
3.94 0.0000 0.0000 0.0003
3.96 0.0000 0.0000 0.0005
3.98 0.0000 0.0000 0.0006
4.00 0.0000 0.0000 0.0008
4.02 0.0000 0.0000 0.0009
4.04 0.0000 0.0000 0.0011
4.06 0.0000 0.0000 0.0013
4.08 0.0000 0.0000 0.0014
4.10 0.0000 0.0001 0.0016
4.12 0.0000 0.0001 0.0018
4.14 0.0000 0.0002 0.0021
4.16 0.0000 0.0002 0.0024
4.18 0.0000 0.0003 0.0026
4.20 0.0000 0.0004 0.0029
4.22 0.0000 0.0006 0.0032
4.24 0.0000 0.0008 0.0034
4.26 0.0000 0.0012 0.0036
4.28 0.0000 0.0016 0.0038
4.30 0.0000 0.0021 0.0039
4.32 0.0000 0.0027 0.0040
4.34 0.0000 0.0033 0.0041
4.36 0.0000 0.0040 0.0041
4.38 0.0000 0.0047 0.0042
4.40 0.0000 0.0053 0.0044
4.42 0.0000 0.0058 0.0047
4.44 0.0000 0.0064 0.0051
4.46 0.0000 0.0070 0.0058
4.48 0.0000 0.0076 0.0067
4.50 0.0000 0.0085 0.0078
4.52 0.0000 0.0094 0.0090
4.54 0.0000 0.0107 0.0102
4.56 0.0000 0.0121 0.0115
4.58 0.0000 0.0136 0.0128
4.60 0.0000 0.0152 0.0140
4.62 0.0000 0.0170 0.0154
4.64 0.0000 0.0190 0.0169
4.66 0.0000 0.0211 0.0187
4.68 0.0000 0.0235 0.0208
4.70 0.0000 0.0259 0.0234
4.72 0.0000 0.0284 0.0263
4.74 0.0000 0.0309 0.0298
4.76 0.0000 0.0334 0.0336
4.78 0.0001 0.0361 0.0376
4.80 0.0001 0.0389 0.0419
4.82 0.0003 0.0419 0.0462
4.84 0.0006 0.0450 0.0505
4.86 0.0013 0.0480 0.0546
4.88 0.0023 0.0510 0.0587
4.90 0.0039 0.0539 0.0626
4.92 0.0062 0.0567 0.0665
4.94 0.0094 0.0596 0.0703
4.96 0.0135 0.0628 0.0740
4.98 0.0182 0.0662 0.0776
5.00 0.0236 0.0702 0.0810
5.02 0.0291 0.0746 0.0844
5.04 0.0345 0.0796 0.0879
5.06 0.0391 0.0851 0.0915
5.08 0.0428 0.0910 0.0956
5.10 0.0454 0.0971 0.1004
5.12 0.0470 0.1034 0.1058
5.14 0.0477 0.1100 0.1120
5.16 0.0482 0.1170 0.1191
5.18 0.0488 0.1246 0.1268
5.20 0.0503 0.1328 0.1351
5.22 0.0531 0.1417 0.1438
5.24 0.0576 0.1511 0.1529
5.26 0.0639 0.1608 0.1622
5.28 0.0718 0.1708 0.1719
5.30 0.0810 0.1809 0.1821
5.32 0.0911 0.1912 0.1927
5.34 0.1018 0.2019 0.2038
5.36 0.1127 0.2129 0.2151
5.38 0.1240 0.2242 0.2265
5.40 0.1356 0.2356 0.2377
5.42 0.1475 0.2471 0.2486
5.44 0.1595 0.2584 0.2595
5.46 0.1710 0.2695 0.2703
5.48 0.1816 0.2804 0.2813
5.50 0.1905 0.2914 0.2926
5.52 0.1972 0.3024 0.3042
5.54 0.2015 0.3135 0.3160
5.56 0.2039 0.3244 0.3281
5.58 0.2052 0.3351 0.3406
5.60 0.2069 0.3453 0.3535
5.62 0.2109 0.3552 0.3668
5.64 0.2189 0.3650 0.3804
5.66 0.2322 0.3749 0.3939
5.68 0.2510 0.3853 0.4067
5.70 0.2746 0.3961 0.4184
5.72 0.3013 0.4072 0.4288
5.74 0.3286 0.4186 0.4380
5.76 0.3541 0.4301 0.4463
5.78 0.3752 0.4421 0.4542
5.80 0.3906 0.4548 0.4623
5.82 0.3998 0.4685 0.4711
5.84 0.4036 0.4834 0.4811
5.86 0.4038 0.4993 0.4924
5.88 0.4031 0.5157 0.5053
5.90 0.4041 0.5321 0.5199
5.92 0.4094 0.5479 0.5362
5.94 0.4204 0.5627 0.5542
5.96 0.4375 0.5765 0.5735
5.98 0.4595 0.5896 0.5938
6.00 0.4842 0.6023 0.6147
6.02 0.5088 0.6152 0.6357
6.04 0.5306 0.6287 0.6567
6.06 0.5477 0.6430 0.6778
6.08 0.5597 0.6582 0.6991
6.10 0.5673 0.6744 0.7208
6.12 0.5717 0.6915 0.7431
6.14 0.5744 0.7096 0.7658
6.16 0.5766 0.7286 0.7884
6.18 0.5794 0.7489 0.8102
6.20 0.5836 0.7703 0.8307
6.22 0.5899 0.7930 0.8497
6.24 0.5996 0.8166 0.8671
6.26 0.6136 0.8405 0.8834
6.28 0.6329 0.8638 0.8990
6.30 0.6583 0.8858 0.9144
6.32 0.6898 0.9056 0.9301
6.34 0.7273 0.9231 0.9463
6.36 0.7703 0.9386 0.9632
6.38 0.8175 0.9525 0.9805
6.40 0.8674 0.9657 0.9978
6.42 0.9179 0.9787 1.0149
6.44 0.9668 0.9922 1.0314
6.46 1.0113 1.0062 1.0472
6.48 1.0491 1.0209 1.0623
6.50 1.0783 1.0365 1.0770
6.52 1.0980 1.0531 1.0917
6.54 1.1089 1.0710 1.1069
6.56 1.1125 1.0904 1.1228
6.58 1.1119 1.1116 1.1399
6.60 1.1106 1.1344 1.1584
6.62 1.1126 1.1584 1.1784
6.64 1.1218 1.1831 1.2001
6.66 1.1416 1.2076 1.2234
6.68 1.1742 1.2314 1.2482
6.70 1.2201 1.2543 1.2746
6.72 1.2778 1.2764 1.3022
6.74 1.3440 1.2980 1.3306
6.76 1.4136 1.3197 1.3593
6.78 1.4813 1.3419 1.3876
6.80 1.5424 1.3645 1.4152
6.82 1.5937 1.3873 1.4413
6.84 1.6338 1.4098 1.4657
6.86 1.6629 1.4318 1.4881
6.88 1.6818 1.4532 1.5084
6.90 1.6924 1.4743 1.5268
6.92 1.6966 1.4953 1.5433
6.94 1.6969 1.5169 1.5581
6.96 1.6962 1.5392 1.5718
6.98 1.6970 1.5621 1.5846
7.00 1.7015 1.5850 1.5972
7.02 1.7107 1.6074 1.6100
7.04 1.7243 1.6283 1.6237
7.06 1.7416 1.6475 1.6387
7.08 1.7609 1.6646 1.6553
7.10 1.7803 1.6799 1.6737
7.12 1.7977 1.6940 1.6941
7.14 1.8110 1.7076 1.7166
7.16 1.8185 1.7212 1.7410
7.18 1.8192 1.7354 1.7669
7.20 1.8126 1.7501 1.7938
7.22 1.7995 1.7653 1.8208
7.24 1.7817 1.7805 1.8469
7.26 1.7622 1.7953 1.8712
7.28 1.7449 1.8092 1.8929
7.30 1.7342 1.8222 1.9115
7.32 1.7339 1.8342 1.9268
7.34 1.7466 1.8453 1.9389
7.36 1.7728 1.8558 1.9482
7.38 1.8110 1.8661 1.9553
7.40 1.8576 1.8768 1.9612
7.42 1.9079 1.8885 1.9666
7.44 1.9574 1.9020 1.9724
7.46 2.0019 1.9175 1.9791
7.48 2.0387 1.9352 1.9870
7.50 2.0661 1.9547 1.9963
7.52 2.0837 1.9751 2.0071
7.54 2.0924 1.9957 2.0195
7.56 2.0939 2.0156 2.0335
7.58 2.0912 2.0341 2.0490
7.60 2.0877 2.0510 2.0656
7.62 2.0868 2.0664 2.0828
7.64 2.0914 2.0805 2.1001
7.66 2.1034 2.0938 2.1169
7.68 2.1233 2.1066 2.1329
7.70 2.1505 2.1194 2.1481
7.72 2.1839 2.1326 2.1625
7.74 2.2224 2.1462 2.1760
7.76 2.2648 2.1600 2.1888
7.78 2.3100 2.1736 2.2007
7.80 2.3566 2.1863 2.2120
7.82 2.4027 2.1976 2.2228
7.84 2.4458 2.2073 2.2333
7.86 2.4833 2.2156 2.2437
7.88 2.5120 2.2227 2.2538
7.90 2.5287 2.2289 2.2636
7.92 2.5314 2.2347 2.2727
7.94 2.5191 2.2401 2.2812
7.96 2.4933 2.2453 2.2887
7.98 2.4585 2.2507 2.2955
8.00 2.4209 2.2562 2.3015
8.02 2.3876 2.2622 2.3066
8.04 2.3647 2.2685 2.3107
8.06 2.3549 2.2751 2.3136
8.08 2.3576 2.2818 2.3154
8.10 2.3689 2.2884 2.3161
8.12 2.3830 2.2945 2.3157
8.14 2.3940 2.2999 2.3144
8.16 2.3981 2.3045 2.3125
8.18 2.3940 2.3081 2.3101
8.20 2.3833 2.3107 2.3074
8.22 2.3694 2.3126 2.3047
8.24 2.3564 2.3140 2.3019
8.26 2.3473 2.3151 2.2993
8.28 2.3434 2.3163 2.2969
8.30 2.3437 2.3176 2.2950
8.32 2.3455 2.3192 2.2935
8.34 2.3460 2.3209 2.2925
8.36 2.3433 2.3228 2.2918
8.38 2.3373 2.3251 2.2915
8.40 2.3289 2.3279 2.2914
8.42 2.3197 2.3315 2.2917
8.44 2.3111 2.3357 2.2926
8.46 2.3038 2.3404 2.2945
8.48 2.2976 2.3455 2.2973
8.50 2.2928 2.3507 2.3011
8.52 2.2899 2.3558 2.3053
8.54 2.2899 2.3605 2.3095
8.56 2.2939 2.3646 2.3130
8.58 2.3016 2.3676 2.3158
8.60 2.3117 2.3692 2.3181
8.62 2.3212 2.3691 2.3201
8.64 2.3267 2.3674 2.3223
8.66 2.3255 2.3647 2.3250
8.68 2.3171 2.3614 2.3280
8.70 2.3033 2.3583 2.3312
8.72 2.2881 2.3557 2.3340
8.74 2.2763 2.3537 2.3361
8.76 2.2723 2.3520 2.3369
8.78 2.2790 2.3504 2.3360
8.80 2.2968 2.3482 2.3332
8.82 2.3246 2.3453 2.3284
8.84 2.3601 2.3413 2.3219
```

Each is summed from zero, a row standing for 0.01 eV on either side, and the table gives the photon energy by which the area reaches each value. Areas are used since the mesh leaves spikes in the curve itself.

| Area under ε₂ from zero (eV) | Reached at rest by (eV) | At 300 K, pattern 1 (eV) | At 300 K, pattern 2 (eV) | Shift (meV) |
| --- | --- | --- | --- | --- |
| 0.01 | 5.205 | 4.856 | 4.847 | −353 ± 4 |
| 0.03 | 5.423 | 5.133 | 5.107 | −303 ± 13 |
| 0.1 | 5.745 | 5.497 | 5.486 | −254 ± 6 |
| 0.3 | 6.175 | 5.969 | 5.959 | −211 ± 5 |
| 1 | 6.855 | 6.733 | 6.709 | −134 ± 12 |
| 3 | 7.883 | 7.847 | 7.812 | −53 ± 18 |

The area in each window, in eV, shows how the motion changes the absorption there.

| Window (eV) | At rest | At 300 K |
| --- | --- | --- |
| 4.0 to 4.5 | 0.0000 | 0.0014 ± 0.0002 |
| 4.5 to 5.0 | 0.0014 | 0.0179 ± 0.0007 |
| 5.0 to 5.5 | 0.0418 | 0.0832 ± 0.0007 |
| 5.5 to 6.0 | 0.1606 | 0.2189 ± 0.0015 |
| 6.0 to 6.5 | 0.3459 | 0.4213 ± 0.0099 |
| 6.5 to 7.0 | 0.6963 | 0.6624 ± 0.0089 |
| 7.0 to 7.5 | 0.9062 | 0.9019 ± 0.0119 |
| 7.5 to 8.0 | 1.1392 | 1.0768 ± 0.0071 |
| 8.0 to 8.5 | 1.1767 | 1.1530 ± 0.0018 |

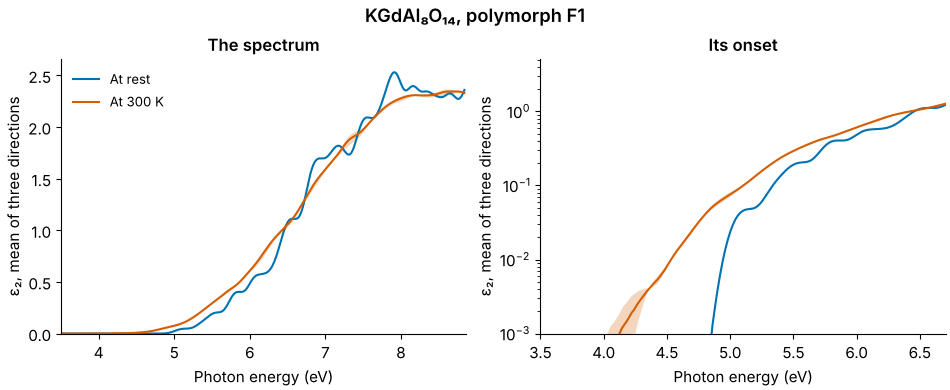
The imaginary part of the permittivity in a supercell of 96 atoms, at rest and displaced as at 300 K, on a linear and a logarithmic scale. The shading spans the two pairs of arrangements. Both curves have the same Gaussian smearing of 0.1 eV.

### Limits

The mesh's least gap at rest is 4.86 eV, against 4.77 eV at the wave vectors where the gap's shift is followed. A mesh this coarse can leave false peaks in either curve, and no finer one was tried.

The smallest areas can follow the smearing's tail and each arrangement's outermost levels, whose least gaps on the mesh are 4.17, 4.45, 4.54 and 4.03 eV. Those depend on the supercell's size, so these shifts aren't the gap's.

Electrons and holes don't interact, the gap is that of r²SCAN+rVV10+U, and spin–orbit coupling, thermal expansion and polar waves longer than the supercell are left out.

The bars are half the difference between two pairs of arrangements, and at least one in the last digit. They cover sampling alone, and two pairs can agree by chance.

The displacements are those of PET-MAD's harmonic phonons, and DFT's restoring work on them is 1.07 times the harmonic one.

### Wall time and hardware

VASP, r²SCAN+rVV10+U with spin, self-consistent density and optical spectrum of a supercell of 96 atoms: 46 min of wall time in one run, on 60 virtual x86-64 CPUs of shared hosts, with one rank on each or on every other one
VASP, r²SCAN+rVV10+U with spin, self-consistent density and optical spectrum of a supercell of 96 atoms: a median of 43 min of wall time each (39 to 58 over 4 runs, to the nearest minute), on 16 virtual x86-64 CPUs of shared hosts
